# Infrared spectrum and reflectivity: LiErAlPbBr9, polymorph F1

The nominal charges in LiErAlPbBr9 are Li +1, Er +3, Al +3, Pb +2 and Br -1.

The state of this polymorph that was run is F1-1.

## The lines

A vibration absorbs infrared light if it moves charge. Its dipole p is the sum over the atoms of the Born charge times the mass-weighted eigenvector over the root of the mass. The modes are from r²SCAN+rVV10 and the Born charges from r²SCAN, both in our DFT code. A line's strength, averaged over directions, is 974.88 |p|² in km/mol of cells, with p in e/√amu. For the strongest, at 270 cm⁻¹ (A), that is 974.88 × 0.36597 = 356.8 km/mol, or 178.4 for each of the cell's 2 formula units.

The log of the vibrations tells of the 4f electrons.

| cm⁻¹ | µm | Symmetry | Strength (km/mol per formula unit) | Share of all (%) | Share along x, y, z (%) | Kinetic energy and motion |
| --- | --- | --- | --- | --- | --- | --- |
| 21.9 | 457.2 | A | 0.0542 | 0.0 | 79 0 21 | Br 61%, Pb 24% |
| 23.7 | 422.5 | A | 0.117 | 0.0 | 1 24 75 | Br 60%, Pb 27% |
| 24.4 | 409.7 | A | 0.0373 | 0.0 | 0 27 73 | Br 59%, Pb 31% |
| 27.1 | 368.5 | A | 0.134 | 0.0 | 23 2 75 | Br 64%, Er 19% |
| 34.8 | 287.1 | A | 0.0427 | 0.0 | 25 5 70 | Pb 46%, Br 46% |
| 38.0 | 262.9 | A | 0.322 | 0.0 | 52 8 40 | Br 66%, Pb 21% |
| 38.7 | 258.3 | A | 1.48 | 0.1 | 5 30 64 | Br 73%, Er 16% |
| 41.5 | 241.2 | A | 2.58 | 0.1 | 12 0 88 | Br 73%, Pb 22% |
| 44.2 | 226.1 | A | 3.44 | 0.2 | 0 3 97 | Br 80% |
| 46.9 | 213.1 | A | 3.41 | 0.2 | 3 5 92 | Br 72% |
| 47.8 | 209.3 | A | 3.07 | 0.2 | 40 24 37 | Br 71%, Er 16% |
| 48.7 | 205.2 | A | 1.61 | 0.1 | 0 46 53 | Br 73%, Pb 17% |
| 50.3 | 198.7 | A | 6.01 | 0.3 | 5 1 94 | Br 80% |
| 51.4 | 194.7 | A | 2.70 | 0.1 | 19 52 29 | Br 86% |
| 53.1 | 188.2 | A | 1.08 | 0.1 | 2 14 84 | Br 90% |
| 55.4 | 180.4 | A | 1.87 | 0.1 | 16 51 32 | Br 82% |
| 58.2 | 171.7 | A | 1.25 | 0.1 | 3 22 75 | Br 86% |
| 59.8 | 167.3 | A | 5.14 | 0.3 | 93 3 4 | Br 86% |
| 60.2 | 166.1 | A | 4.67 | 0.2 | 71 0 29 | Br 74%, Pb 17% |
| 62.6 | 159.7 | A | 7.97 | 0.4 | 90 4 6 | Br 77%, Pb 20% |
| 64.8 | 154.3 | A | 4.77 | 0.2 | 0 16 83 | Br 92% |
| 65.7 | 152.2 | A | 3.17 | 0.2 | 3 82 15 | Br 88% |
| 66.9 | 149.4 | A | 0.0394 | 0.0 | 86 13 0 | Br 82% |
| 67.9 | 147.2 | A | 7.15 | 0.4 | 23 11 66 | Br 92% |
| 71.8 | 139.3 | A | 1.80 | 0.1 | 72 5 22 | Br 85% |
| 73.7 | 135.7 | A | 0.717 | 0.0 | 64 1 35 | Br 88% |
| 74.9 | 133.6 | A | 36.3 | 1.8 | 94 0 6 | Br 70%, Er 17% |
| 76.5 | 130.7 | A | 2.38 | 0.1 | 5 6 89 | Br 59%, Er 25% |
| 76.7 | 130.3 | A | 17.8 | 0.9 | 83 16 1 | Br 65%, Pb 24% |
| 78.5 | 127.3 | A | 11.8 | 0.6 | 92 0 8 | Br 71%, Pb 22%; stretches Pb–Br |
| 85.3 | 117.3 | A | 27.2 | 1.4 | 45 16 38 | Br 89%; bends AlBr₄ groups |
| 86.2 | 116.0 | A | 8.11 | 0.4 | 17 16 67 | Br 86% |
| 89.0 | 112.3 | A | 5.64 | 0.3 | 60 16 24 | Br 75%, Er 23% |
| 89.8 | 111.4 | A | 1.85 | 0.1 | 30 29 41 | Br 76%, Er 18% |
| 94.7 | 105.6 | A | 1.40 | 0.1 | 95 4 1 | Br 89% |
| 95.4 | 104.8 | A | 4.76 | 0.2 | 96 1 3 | Br 89% |
| 104.6 | 95.6 | A | 3.61 | 0.2 | 3 11 86 | Br 96% |
| 106.9 | 93.5 | A | 7.47 | 0.4 | 0 11 89 | Br 97%; bends AlBr₄ groups |
| 108.5 | 92.1 | A | 17.8 | 0.9 | 4 0 96 | Br 93%; bends AlBr₄ groups |
| 109.7 | 91.2 | A | 4.41 | 0.2 | 1 42 57 | Br 92%; bends AlBr₄ groups |
| 113.8 | 87.9 | A | 4.76 | 0.2 | 35 1 64 | Br 91%; bends AlBr₄ groups |
| 115.3 | 86.8 | A | 12.1 | 0.6 | 26 70 4 | Br 91%; bends AlBr₄ groups |
| 117.0 | 85.4 | A | 9.55 | 0.5 | 1 60 38 | Br 91%; bends AlBr₄ groups |
| 119.6 | 83.6 | A | 22.2 | 1.1 | 59 41 1 | Br 89%; stretches Pb–Br |
| 121.8 | 82.1 | A | 29.7 | 1.5 | 95 1 4 | Br 91%; bends AlBr₄ groups |
| 124.1 | 80.6 | A | 2.42 | 0.1 | 67 19 14 | Br 90%; bends AlBr₄ groups |
| 128.7 | 77.7 | A | 27.3 | 1.4 | 93 1 6 | Br 88%; stretches Er–Br |
| 130.8 | 76.5 | A | 2.21 | 0.1 | 63 3 35 | Br 97%; stretches Er–Br |
| 133.1 | 75.1 | A | 53.6 | 2.7 | 95 2 3 | Br 78%; stretches Pb–Br |
| 136.0 | 73.5 | A | 1.51 | 0.1 | 2 0 98 | Br 92%; stretches Er–Br |
| 138.8 | 72.0 | A | 8.55 | 0.4 | 36 15 49 | Br 97%; stretches Er–Br |
| 139.6 | 71.6 | A | 69.4 | 3.5 | 1 23 77 | Br 87%; stretches Pb–Br |
| 150.0 | 66.7 | A | 47.6 | 2.4 | 100 0 0 | Br 54%, Li 25%, Er 20%; stretches Er–Br |
| 156.3 | 64.0 | A | 91.1 | 4.6 | 87 3 10 | Br 71%, Er 25%; stretches Er–Br |
| 158.0 | 63.3 | A | 35.3 | 1.8 | 28 13 59 | Br 79%, Pb 16%; stretches Pb–Br |
| 160.7 | 62.2 | A | 9.14 | 0.5 | 14 16 70 | Br 93%; stretches Er–Br |
| 164.6 | 60.8 | A | 6.53 | 0.3 | 0 58 42 | Br 92%; stretches Er–Br |
| 169.7 | 58.9 | A | 31.5 | 1.6 | 23 77 0 | Br 49%, Er 27%, Li 23%; stretches Er–Br |
| 174.6 | 57.3 | A | 44.0 | 2.2 | 21 18 61 | Br 54%, Er 28%, Li 16%; stretches Er–Br |
| 177.0 | 56.5 | A | 8.18 | 0.4 | 20 29 50 | Br 50%, Er 31%, Li 19%; stretches Er–Br |
| 179.4 | 55.7 | A | 42.4 | 2.2 | 0 46 54 | Br 64%, Er 29%; stretches Er–Br |
| 186.3 | 53.7 | A | 37.9 | 1.9 | 15 1 84 | Li 36%, Br 34%, Er 28%; stretches Er–Br |
| 195.2 | 51.2 | A | 151 | 7.7 | 89 7 4 | Li 73%, Br 16% |
| 206.7 | 48.4 | A | 0.168 | 0.0 | 2 98 0 | Br 100%; stretches Al–Br symmetrically |
| 208.4 | 48.0 | A | 0.593 | 0.0 | 14 29 56 | Br 100%; stretches Al–Br symmetrically |
| 230.2 | 43.4 | A | 62.1 | 3.2 | 2 86 11 | Li 88% |
| 250.0 | 40.0 | A | 68.3 | 3.5 | 7 52 42 | Li 88% |
| 264.6 | 37.8 | A | 60.5 | 3.1 | 2 0 97 | Li 86% |
| 270.1 | 37.0 | A | 178 | 9.1 | 0 30 70 | Li 93% |
| 362.4 | 27.6 | A | 157 | 8.0 | 39 37 24 | Al 78%, Br 19%; stretches Al–Br out of phase |
| 378.0 | 26.5 | A | 47.8 | 2.4 | 35 58 7 | Al 81%, Br 19%; stretches Al–Br out of phase |
| 392.6 | 25.5 | A | 3.17 | 0.2 | 7 83 10 | Al 80%, Br 19%; stretches Al–Br out of phase |
| 398.2 | 25.1 | A | 155 | 7.9 | 2 14 84 | Al 81%, Br 18%; stretches Al–Br out of phase |
| 422.1 | 23.7 | A | 167 | 8.5 | 91 8 1 | Al 84%, Br 16%; stretches Al–Br out of phase |
| 432.0 | 23.1 | A | 106 | 5.4 | 82 13 5 | Al 83%, Br 16%; stretches Al–Br out of phase |

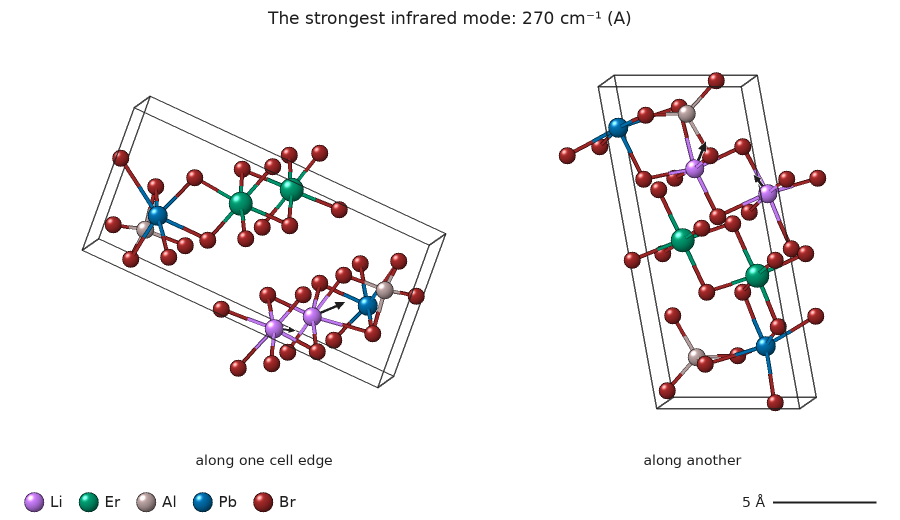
The strongest infrared mode of polymorph F1 of LiErAlPbBr9, at 270 cm⁻¹ (A). Its kinetic energy and motion: Li 93%. The arrows give the atoms' displacements, much enlarged and seen along two edges of the cell. Those under 15% of the largest are left out.

## The spectrum

A line's oscillator tensor is S(αβ) = 4π(e²/4πε₀) p(α) p(β)/V, with e²/4πε₀ = 14.400 eV Å and V = 810.02 Å³, times 521.47² to put it in cm⁻². With ε∞, from the permittivity's run, in the last row:

| cm⁻¹ | S xx | yy | zz | yz | xz | xy |
| --- | --- | --- | --- | --- | --- | --- |
| 21.9 | 5 | 0 | 1 | 0 | 3 | 0 |
| 23.7 | 0 | 3 | 11 | 6 | 1 | 1 |
| 24.4 | 0 | 1 | 3 | 2 | 0 | 0 |
| 27.1 | 4 | 0 | 12 | 2 | -7 | -1 |
| 34.8 | 1 | 0 | 4 | 1 | 2 | 1 |
| 38.0 | 21 | 3 | 16 | -7 | -18 | 8 |
| 38.7 | 10 | 56 | 119 | -82 | 34 | -23 |
| 41.5 | 39 | 0 | 283 | 7 | -105 | -3 |
| 44.2 | 1 | 12 | 416 | -70 | 17 | -3 |
| 46.9 | 12 | 22 | 390 | -94 | 68 | -16 |
| 47.8 | 151 | 91 | 141 | -113 | 146 | -117 |
| 48.7 | 1 | 93 | 107 | -100 | -8 | 8 |
| 50.3 | 39 | 10 | 700 | -82 | 165 | -19 |
| 51.4 | 64 | 175 | 98 | -131 | -79 | 106 |
| 53.1 | 2 | 19 | 114 | -46 | -16 | 7 |
| 55.4 | 38 | 120 | 75 | 95 | 53 | 67 |
| 58.2 | 5 | 34 | 117 | 63 | 24 | 13 |
| 59.8 | 597 | 20 | 24 | 22 | 119 | 108 |
| 60.2 | 414 | 0 | 168 | 2 | -264 | -3 |
| 62.6 | 893 | 38 | 62 | 48 | 235 | 183 |
| 64.8 | 3 | 96 | 495 | -218 | -35 | 16 |
| 65.7 | 10 | 326 | 59 | -139 | 25 | -58 |
| 66.9 | 4 | 1 | 0 | 0 | 0 | 2 |
| 67.9 | 203 | 97 | 592 | -239 | -346 | 140 |
| 71.8 | 162 | 12 | 50 | -24 | -90 | 44 |
| 73.7 | 57 | 1 | 31 | -6 | 42 | -7 |
| 74.9 | 4276 | 2 | 252 | -21 | -1039 | 88 |
| 76.5 | 14 | 19 | 264 | -71 | -60 | 16 |
| 76.7 | 1838 | 366 | 20 | -87 | 194 | -820 |
| 78.5 | 1352 | 0 | 119 | 6 | -401 | -21 |
| 85.3 | 1541 | 552 | 1294 | -845 | -1412 | 923 |
| 86.2 | 174 | 158 | 678 | -327 | 344 | -166 |
| 89.0 | 424 | 111 | 168 | -136 | 267 | -217 |
| 89.8 | 69 | 66 | 96 | -80 | -81 | 68 |
| 94.7 | 165 | 8 | 1 | -3 | -15 | 36 |
| 95.4 | 568 | 6 | 19 | -11 | 103 | -59 |
| 104.6 | 12 | 52 | 386 | -141 | 68 | -25 |
| 106.9 | 1 | 101 | 829 | -290 | -24 | 8 |
| 108.5 | 90 | 3 | 2121 | 86 | -436 | -18 |
| 109.7 | 8 | 230 | 312 | -268 | -49 | 42 |
| 113.8 | 208 | 5 | 380 | 44 | 281 | 33 |
| 115.3 | 393 | 1052 | 65 | -261 | 159 | -643 |
| 117.0 | 12 | 720 | 458 | -574 | 75 | -94 |
| 119.6 | 1616 | 1124 | 22 | 157 | 188 | 1348 |
| 121.8 | 3517 | 42 | 147 | -78 | 720 | -383 |
| 124.1 | 203 | 56 | 42 | 49 | -93 | -107 |
| 128.7 | 3161 | 32 | 208 | -82 | -811 | 318 |
| 130.8 | 173 | 7 | 96 | -26 | 129 | -35 |
| 133.1 | 6369 | 144 | 169 | 156 | 1039 | 957 |
| 136.0 | 3 | 0 | 185 | 9 | -24 | -1 |
| 138.8 | 379 | 163 | 524 | -292 | -446 | 248 |
| 139.6 | 49 | 1975 | 6625 | -3617 | -567 | 310 |
| 150.0 | 5931 | 1 | 0 | 0 | -19 | -68 |
| 156.3 | 9930 | 316 | 1103 | -590 | 3309 | -1771 |
| 158.0 | 1228 | 587 | 2581 | -1231 | -1780 | 849 |
| 160.7 | 164 | 178 | 796 | -377 | -361 | 171 |
| 164.6 | 0 | 474 | 339 | -401 | -12 | 14 |
| 169.7 | 885 | 3028 | 17 | 229 | -124 | -1637 |
| 174.6 | 1166 | 961 | 3353 | -1795 | -1977 | 1058 |
| 177.0 | 208 | 297 | 514 | -391 | 327 | -248 |
| 179.4 | 2 | 2416 | 2866 | -2631 | 72 | -66 |
| 186.3 | 719 | 48 | 3953 | 436 | 1686 | 186 |
| 195.2 | 16747 | 1264 | 835 | 1028 | -3740 | -4601 |
| 206.7 | 0 | 20 | 0 | 1 | 0 | 3 |
| 208.4 | 11 | 22 | 42 | 30 | 21 | 15 |
| 230.2 | 184 | 6673 | 877 | -2419 | -402 | 1110 |
| 250.0 | 576 | 4401 | 3532 | 3943 | 1426 | 1592 |
| 264.6 | 182 | 21 | 7342 | 394 | 1155 | 62 |
| 270.1 | 24 | 6669 | 15539 | -10180 | -610 | 399 |
| 362.4 | 7614 | 7264 | 4653 | 5813 | 5952 | 7437 |
| 378.0 | 2094 | 3451 | 412 | 1192 | 929 | 2688 |
| 392.6 | 29 | 328 | 38 | -111 | -33 | 98 |
| 398.2 | 424 | 2695 | 16204 | -6608 | -2622 | 1069 |
| 422.1 | 19077 | 1575 | 214 | 580 | -2019 | -5481 |
| 432.0 | 10886 | 1688 | 637 | 1037 | -2633 | -4287 |
| ε∞ | 3.586 | 3.253 | 3.471 | -0.112 | -0.022 | 0.023 |

Each line is a damped oscillator, which adds S/(ω₀² − ω² − iγω) to ε∞. A harmonic calculation gives no γ, so for drawing and tabulating the curves it is set to 3 cm⁻¹ plus 2% of ω₀, which is a setting and not a result. The peaks' heights rest on that, and their areas don't. With the complex index N = √ε, the reflectivity at normal incidence is |(N − 1)/(N + 1)|² and the absorption coefficient is 4πω Im N, with ω in cm⁻¹. Where a line is strong enough for its longitudinal frequency to lie well above it compared with the damping, the real part of the permittivity along its polarisation is negative over much of the range between the two, so light of that polarisation is strongly reflected there (a reststrahlen band), with a peak reflectivity that depends on the assumed damping. The permittivity has off-diagonal entries, which mix the polarisations, so these curves from its diagonal are approximate.

| cm⁻¹ | ε xx (real, imaginary) | ε yy (real, imaginary) | ε zz (real, imaginary) | Reflectivity along x, y, z (%) | Mean absorption (cm⁻¹) |
| --- | --- | --- | --- | --- | --- |
| 5 | 8.58, 0.02 | 4.94, 0.01 | 7.35, 0.02 | 24.1 14.4 21.3 | 0.148 |
| 10 | 8.63, 0.03 | 4.96, 0.01 | 7.41, 0.04 | 24.2 14.5 21.4 | 0.626 |
| 15 | 8.72, 0.05 | 5.00, 0.02 | 7.54, 0.07 | 24.4 14.6 21.7 | 1.60 |
| 20 | 8.87, 0.10 | 5.05, 0.04 | 7.76, 0.14 | 24.7 14.8 22.3 | 4.20 |
| 25 | 8.99, 0.13 | 5.08, 0.08 | 7.91, 0.32 | 25.0 14.8 22.6 | 10.1 |
| 30 | 9.23, 0.15 | 5.20, 0.07 | 8.30, 0.31 | 25.5 15.2 23.5 | 11.9 |
| 35 | 9.63, 0.26 | 5.41, 0.16 | 9.26, 0.70 | 26.3 15.9 25.6 | 28.3 |
| 40 | 9.96, 0.55 | 5.28, 0.42 | 9.97, 2.66 | 27.0 15.6 28.0 | 99.8 |
| 45 | 10.60, 0.74 | 5.78, 0.59 | 8.39, 4.66 | 28.2 17.2 27.7 | 191 |
| 50 | 10.71, 1.32 | 5.19, 1.41 | 5.69, 5.80 | 28.5 16.2 26.9 | 337 |
| 55 | 12.12, 1.57 | 4.75, 1.02 | 4.80, 2.09 | 30.9 14.4 16.4 | 213 |
| 60 | 12.36, 6.03 | 4.98, 0.68 | 6.01, 2.13 | 34.2 14.8 19.4 | 355 |
| 65 | 9.65, 3.52 | 5.07, 1.76 | 6.09, 3.34 | 28.2 16.4 21.8 | 434 |
| 70 | 13.88, 4.43 | 4.31, 0.71 | 4.71, 2.04 | 34.7 12.6 16.1 | 358 |
| 75 | 10.42, 18.03 | 5.07, 0.99 | 5.83, 2.22 | 46.8 15.3 19.1 | 928 |
| 80 | -0.26, 7.48 | 4.59, 0.77 | 6.06, 1.67 | 38.1 13.6 18.9 | 832 |
| 85 | 3.22, 6.13 | 4.77, 1.95 | 6.31, 5.03 | 27.5 16.0 25.7 | 974 |
| 90 | 2.52, 2.99 | 3.75, 0.90 | 3.51, 2.00 | 15.6 10.9 12.9 | 595 |
| 95 | 4.10, 2.54 | 4.29, 0.35 | 5.03, 0.86 | 15.9 12.3 15.1 | 349 |
| 100 | 4.94, 1.07 | 4.81, 0.32 | 6.52, 1.07 | 15.0 14.0 19.5 | 218 |
| 105 | 6.60, 0.95 | 5.34, 0.63 | 7.79, 3.48 | 19.6 15.9 25.1 | 409 |
| 110 | 8.18, 1.40 | 5.64, 1.22 | 3.10, 4.70 | 23.6 17.3 22.7 | 748 |
| 115 | 9.90, 3.04 | 5.71, 3.12 | 3.72, 2.20 | 28.2 20.6 14.1 | 799 |
| 120 | 10.17, 7.54 | 2.95, 2.85 | 4.29, 1.30 | 33.8 15.2 13.4 | 1098 |
| 125 | 6.78, 5.96 | 3.24, 0.90 | 5.37, 1.05 | 28.1 9.1 16.3 | 802 |
| 130 | 6.68, 8.91 | 4.14, 0.67 | 6.55, 1.57 | 34.1 12.0 20.0 | 1068 |
| 135 | 0.17, 7.76 | 4.83, 1.13 | 8.26, 3.32 | 37.5 14.8 25.7 | 1566 |
| 140 | 2.95, 3.19 | 3.56, 2.79 | 3.20, 9.02 | 16.7 15.7 35.3 | 1943 |
| 145 | 6.68, 3.47 | 3.25, 0.81 | 1.62, 2.40 | 23.1 9.0 12.9 | 1017 |
| 150 | 6.52, 9.37 | 4.08, 0.55 | 3.88, 1.49 | 34.9 11.7 12.5 | 1301 |
| 155 | 4.19, 11.85 | 4.76, 1.03 | 5.42, 3.15 | 40.2 14.4 20.1 | 1904 |
| 160 | -3.88, 6.15 | 4.51, 1.36 | 2.58, 3.67 | 52.1 14.2 18.7 | 2449 |
| 165 | -0.70, 2.34 | 5.06, 1.82 | 3.18, 1.85 | 29.6 16.5 11.6 | 1488 |
| 170 | 1.11, 2.29 | 4.02, 3.59 | 4.85, 2.01 | 13.5 19.1 16.4 | 1512 |
| 175 | 1.68, 2.27 | 3.17, 2.67 | 4.29, 4.67 | 12.1 14.7 22.9 | 1810 |
| 180 | 2.72, 1.53 | 1.98, 2.73 | 2.22, 4.28 | 9.3 14.4 21.6 | 1827 |
| 185 | 4.52, 2.20 | 2.09, 0.97 | 2.24, 3.90 | 15.9 5.4 19.9 | 1467 |
| 190 | 6.52, 4.42 | 2.88, 0.70 | 0.58, 2.13 | 24.6 7.4 15.2 | 1535 |
| 195 | 1.65, 12.70 | 2.91, 1.20 | 1.38, 1.35 | 43.9 8.7 6.5 | 2637 |
| 200 | -4.28, 4.34 | 2.77, 0.53 | 1.79, 0.63 | 57.7 6.6 3.2 | 2234 |
| 205 | -2.02, 1.51 | 3.20, 0.33 | 2.39, 0.38 | 55.7 8.1 4.9 | 1477 |
| 210 | -0.67, 0.77 | 3.56, 0.30 | 2.81, 0.31 | 41.4 9.5 6.5 | 958 |
| 215 | 0.16, 0.48 | 3.96, 0.36 | 3.18, 0.26 | 13.1 11.1 8.0 | 520 |
| 220 | 0.73, 0.34 | 4.48, 0.59 | 3.53, 0.28 | 1.5 13.1 9.4 | 376 |
| 225 | 1.17, 0.28 | 5.22, 1.47 | 3.91, 0.41 | 0.6 16.4 10.9 | 520 |
| 230 | 1.45, 0.31 | 3.77, 3.96 | 4.01, 0.77 | 1.2 20.2 11.6 | 1193 |
| 235 | 1.66, 0.22 | 1.96, 1.69 | 4.12, 0.54 | 1.8 8.7 11.8 | 763 |
| 240 | 1.92, 0.19 | 2.85, 0.89 | 4.67, 0.59 | 2.7 7.7 13.7 | 466 |
| 245 | 2.16, 0.23 | 3.65, 1.21 | 5.36, 1.10 | 3.7 11.2 16.3 | 646 |
| 250 | 2.18, 0.40 | 2.93, 2.49 | 5.05, 2.37 | 4.1 13.6 17.6 | 1385 |
| 255 | 2.19, 0.21 | 2.21, 1.18 | 5.02, 1.76 | 3.9 6.6 16.3 | 900 |
| 260 | 2.37, 0.16 | 2.94, 0.83 | 6.45, 2.80 | 4.6 7.9 21.5 | 903 |
| 265 | 2.46, 0.18 | 3.65, 1.41 | 5.63, 6.24 | 5.0 11.6 27.9 | 1774 |
| 270 | 2.54, 0.12 | 2.47, 3.08 | 1.29, 8.19 | 5.3 16.0 35.9 | 3131 |
| 275 | 2.65, 0.09 | 1.10, 1.35 | -1.67, 3.44 | 5.7 7.0 39.9 | 2592 |
| 280 | 2.76, 0.07 | 1.61, 0.53 | -0.35, 1.34 | 6.2 2.4 24.7 | 1358 |
| 285 | 2.85, 0.07 | 2.00, 0.29 | 0.59, 0.69 | 6.6 3.2 4.9 | 621 |
| 290 | 2.94, 0.06 | 2.25, 0.19 | 1.19, 0.43 | 6.9 4.1 1.1 | 334 |
| 295 | 3.02, 0.06 | 2.44, 0.14 | 1.60, 0.30 | 7.3 4.8 1.7 | 222 |
| 300 | 3.10, 0.06 | 2.58, 0.11 | 1.90, 0.22 | 7.6 5.4 2.7 | 167 |
| 305 | 3.18, 0.06 | 2.70, 0.09 | 2.13, 0.18 | 7.9 5.9 3.6 | 137 |
| 310 | 3.25, 0.06 | 2.80, 0.08 | 2.33, 0.15 | 8.2 6.4 4.4 | 120 |
| 315 | 3.33, 0.07 | 2.89, 0.08 | 2.49, 0.13 | 8.5 6.7 5.1 | 111 |
| 320 | 3.42, 0.08 | 2.98, 0.08 | 2.64, 0.12 | 8.9 7.1 5.7 | 108 |
| 325 | 3.50, 0.08 | 3.07, 0.08 | 2.77, 0.12 | 9.2 7.5 6.2 | 111 |
| 330 | 3.60, 0.10 | 3.17, 0.09 | 2.90, 0.12 | 9.6 7.9 6.8 | 120 |
| 335 | 3.71, 0.12 | 3.27, 0.11 | 3.03, 0.13 | 10.0 8.3 7.3 | 139 |
| 340 | 3.85, 0.16 | 3.40, 0.15 | 3.17, 0.14 | 10.6 8.8 7.9 | 172 |
| 345 | 4.02, 0.23 | 3.56, 0.21 | 3.33, 0.18 | 11.2 9.5 8.6 | 235 |
| 350 | 4.26, 0.37 | 3.78, 0.35 | 3.52, 0.27 | 12.2 10.4 9.4 | 370 |
| 355 | 4.58, 0.76 | 4.07, 0.72 | 3.76, 0.51 | 13.5 11.8 10.5 | 721 |
| 360 | 4.47, 1.80 | 3.97, 1.73 | 3.75, 1.15 | 14.9 13.3 11.4 | 1714 |
| 365 | 2.97, 1.76 | 2.54, 1.70 | 2.89, 1.13 | 10.8 9.6 8.5 | 2025 |
| 370 | 3.00, 0.87 | 2.58, 0.91 | 2.97, 0.58 | 8.2 6.8 7.5 | 1082 |
| 375 | 3.30, 0.78 | 2.82, 0.99 | 3.28, 0.48 | 9.1 7.9 8.6 | 1002 |
| 380 | 3.16, 0.73 | 2.38, 0.99 | 3.53, 0.52 | 8.5 6.4 9.6 | 1047 |
| 385 | 3.31, 0.44 | 2.44, 0.55 | 3.90, 0.68 | 8.7 5.4 11.1 | 749 |
| 390 | 3.59, 0.36 | 2.69, 0.49 | 4.39, 1.25 | 9.7 6.3 13.6 | 879 |
| 395 | 3.85, 0.40 | 2.77, 0.68 | 4.32, 2.88 | 10.7 6.9 17.3 | 1599 |
| 400 | 4.07, 0.48 | 2.42, 0.70 | 1.64, 3.37 | 11.5 5.7 18.3 | 2295 |
| 405 | 4.41, 0.59 | 2.42, 0.37 | 1.02, 1.49 | 12.8 5.0 8.2 | 1498 |
| 410 | 4.90, 0.93 | 2.59, 0.25 | 1.47, 0.70 | 14.8 5.6 2.7 | 974 |
| 415 | 5.49, 1.84 | 2.75, 0.27 | 1.83, 0.41 | 17.7 6.3 2.7 | 1076 |
| 420 | 5.05, 3.94 | 2.80, 0.43 | 2.08, 0.31 | 21.5 6.6 3.5 | 1859 |
| 425 | 2.43, 4.05 | 2.66, 0.45 | 2.24, 0.26 | 20.4 6.1 4.1 | 2304 |
| 430 | 1.79, 3.32 | 2.62, 0.46 | 2.34, 0.25 | 17.7 5.9 4.5 | 2197 |
| 435 | 0.68, 2.37 | 2.46, 0.35 | 2.36, 0.20 | 16.0 5.1 4.5 | 2050 |
| 440 | 0.88, 1.13 | 2.50, 0.18 | 2.43, 0.13 | 6.2 5.1 4.8 | 1147 |
| 445 | 1.34, 0.61 | 2.58, 0.10 | 2.52, 0.09 | 2.1 5.4 5.1 | 590 |
| 450 | 1.69, 0.38 | 2.64, 0.07 | 2.58, 0.07 | 2.2 5.7 5.4 | 353 |
| 455 | 1.94, 0.26 | 2.69, 0.05 | 2.64, 0.06 | 2.9 5.9 5.7 | 240 |
| 460 | 2.12, 0.19 | 2.73, 0.04 | 2.69, 0.05 | 3.5 6.1 5.9 | 177 |
| 465 | 2.26, 0.15 | 2.76, 0.03 | 2.73, 0.04 | 4.1 6.2 6.1 | 138 |
| 470 | 2.38, 0.12 | 2.79, 0.03 | 2.77, 0.04 | 4.6 6.3 6.2 | 111 |
| 475 | 2.47, 0.10 | 2.82, 0.02 | 2.80, 0.03 | 5.0 6.4 6.4 | 92.7 |
| 480 | 2.55, 0.08 | 2.84, 0.02 | 2.83, 0.03 | 5.3 6.5 6.5 | 78.9 |
| 485 | 2.61, 0.07 | 2.86, 0.02 | 2.86, 0.03 | 5.6 6.6 6.6 | 68.4 |
| 490 | 2.67, 0.06 | 2.87, 0.02 | 2.89, 0.02 | 5.8 6.7 6.7 | 60.1 |
| 495 | 2.72, 0.05 | 2.89, 0.01 | 2.91, 0.02 | 6.0 6.7 6.8 | 53.5 |
| 500 | 2.77, 0.04 | 2.90, 0.01 | 2.93, 0.02 | 6.2 6.8 6.9 | 48.1 |
| 505 | 2.81, 0.04 | 2.92, 0.01 | 2.95, 0.02 | 6.4 6.8 7.0 | 43.5 |
| 510 | 2.84, 0.04 | 2.93, 0.01 | 2.97, 0.02 | 6.5 6.9 7.0 | 39.7 |

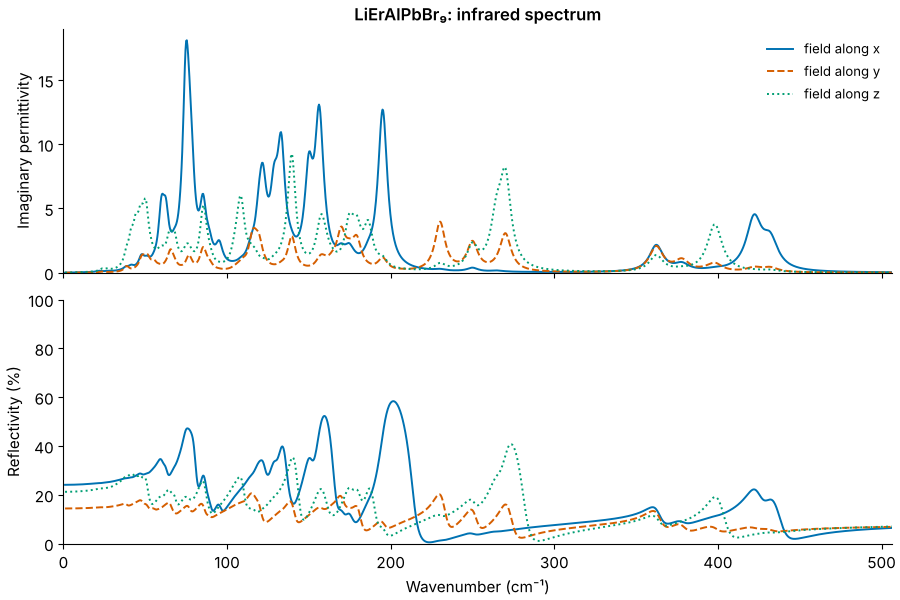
The imaginary permittivity (top) and the reflectivity at normal incidence (bottom) of polymorph F1 of LiErAlPbBr9, for light polarised along each Cartesian axis. Each line has an assumed width of 3 cm⁻¹ plus 2% of its frequency.

Without damping, the widest bands of negative permittivity are 195–214 cm⁻¹ along x; 270–275 cm⁻¹ along y; 270–283 cm⁻¹ along z.

## Error bars

The whole strength is 1969 ± 110 km/mol per formula unit. Worked out again, it changes by 109.4 with the Born charges raised by the program's estimate of their error. With the field's response in HSE06 instead it is 1986 km/mol per formula unit, which the error bar leaves out.

The error bars are numerical, and rounded up. They leave out the functional's own error, which is usually the larger, and all effects of temperature.

## Limits

Widths are assumed. Overtones, combinations, free carriers and the shifts that a powder's grains cause are left out.
